# Local structure and the atoms' vibrations: AlAg10B5Se6S8, polymorph F1

The nominal charges in AlAg10B5Se6S8 are Al +3, Ag +1, B +3, Se -2 and S -2.

The phonons here are calculated in the learned interatomic potential that was used for the structure search.

Total scattering and X-ray absorption fine structure see distances between atoms, blurred by vibration. Neighbours tend to move together, so the blur is less than their separate motions would give. For two atoms joined by the unit vector d, the mean square relative displacement is σ² = d·U₁·d + d·U₂·d − 2⟨(d·u₁)(d·u₂)⟩, where U is an atom's own mean square displacement and the last term is summed over all the phonons with their phases.

Polymorph F1 is an ensemble of orderings. This covers ordering F1-1 (P1, 30 atoms) and ordering F1-5 (P1, 30 atoms), which stand for 94% and 6% of its weight at 300 K, each for itself and for any uncalculated orderings that are assigned to it.

## Ordering F1-1

The phonons are the learned potential's, from a supercell of 1950 atoms and a mesh of 10×8×6 wave vectors. Distances are those of its static structure, with no thermal expansion.

### Near contacts

Each row is a set of contacts that symmetry makes equal, in the first shell of its two elements. Two elements are listed if their shortest distance is within 1.25 times the larger of their nearest-neighbour distances. A shell ends at the widest gap in their distances that begins within 1.35 times the shortest. σ² is in Å². The last column is the share of the two atoms' separate motion at 300 K that their moving together removes.

| Pair | Length (Å) | In the primitive cell | σ² at 20 K | σ² at 100 K | σ² at 200 K | σ² at 300 K | σ² at 450 K | σ² at 600 K | Correlation |
| --- | --- | --- | --- | --- | --- | --- | --- | --- | --- |
| B–S | 1.780 | 1 | 0.0025 | 0.0025 | 0.0026 | 0.0028 | 0.0031 | 0.0037 | 88% |
| B–S | 1.783 | 1 | 0.0024 | 0.0024 | 0.0025 | 0.0026 | 0.0029 | 0.0034 | 87% |
| B–S | 1.793 | 1 | 0.0025 | 0.0025 | 0.0025 | 0.0027 | 0.0030 | 0.0035 | 86% |
| B–S | 1.801 | 1 | 0.0025 | 0.0025 | 0.0025 | 0.0027 | 0.0031 | 0.0035 | 88% |
| B–S | 1.822 | 1 | 0.0026 | 0.0026 | 0.0027 | 0.0029 | 0.0033 | 0.0038 | 85% |
| B–S | 1.832 | 1 | 0.0026 | 0.0026 | 0.0027 | 0.0029 | 0.0033 | 0.0038 | 86% |
| B–S | 1.840 | 1 | 0.0027 | 0.0028 | 0.0028 | 0.0030 | 0.0035 | 0.0042 | 80% |
| B–S | 1.852 | 1 | 0.0028 | 0.0028 | 0.0029 | 0.0032 | 0.0037 | 0.0044 | 91% |
| B–S | 1.904 | 1 | 0.0031 | 0.0031 | 0.0032 | 0.0035 | 0.0041 | 0.0050 | 81% |
| B–S | 1.919 | 1 | 0.0032 | 0.0032 | 0.0034 | 0.0037 | 0.0044 | 0.0053 | 84% |
| B–S | 1.930 | 1 | 0.0033 | 0.0033 | 0.0035 | 0.0038 | 0.0046 | 0.0055 | 78% |
| B–S | 1.931 | 1 | 0.0032 | 0.0033 | 0.0034 | 0.0037 | 0.0044 | 0.0053 | 74% |
| B–S | 1.935 | 1 | 0.0033 | 0.0033 | 0.0035 | 0.0039 | 0.0047 | 0.0056 | 81% |
| B–S | 1.937 | 1 | 0.0033 | 0.0034 | 0.0036 | 0.0039 | 0.0048 | 0.0057 | 82% |
| B–Se | 1.994 | 1 | 0.0028 | 0.0029 | 0.0031 | 0.0035 | 0.0043 | 0.0053 | 91% |
| B–Se | 2.038 | 1 | 0.0030 | 0.0030 | 0.0032 | 0.0036 | 0.0045 | 0.0054 | 84% |
| B–Se | 2.070 | 1 | 0.0032 | 0.0032 | 0.0035 | 0.0040 | 0.0050 | 0.0061 | 83% |
| Ag–B | 2.453 | 1 | 0.0055 | 0.0068 | 0.0097 | 0.0132 | 0.0187 | 0.0244 | 64% |
| Ag–B | 2.712 | 1 | 0.0073 | 0.0119 | 0.0196 | 0.0280 | 0.0410 | 0.0542 | 27% |
| Al–S | 2.327 | 1 | 0.0031 | 0.0032 | 0.0038 | 0.0047 | 0.0064 | 0.0082 | 79% |
| Al–Se | 2.373 | 1 | 0.0024 | 0.0025 | 0.0031 | 0.0039 | 0.0053 | 0.0068 | 85% |
| Al–Se | 2.391 | 1 | 0.0026 | 0.0027 | 0.0033 | 0.0042 | 0.0058 | 0.0075 | 83% |
| Al–Se | 2.416 | 1 | 0.0026 | 0.0028 | 0.0035 | 0.0044 | 0.0061 | 0.0079 | 83% |
| Ag–S | 2.537 | 1 | 0.0032 | 0.0041 | 0.0062 | 0.0086 | 0.0125 | 0.0164 | 84% |
| Ag–S | 2.542 | 1 | 0.0032 | 0.0049 | 0.0081 | 0.0115 | 0.0169 | 0.0223 | 62% |
| Ag–S | 2.592 | 1 | 0.0038 | 0.0054 | 0.0088 | 0.0126 | 0.0185 | 0.0244 | 73% |
| Ag–S | 2.599 | 1 | 0.0037 | 0.0053 | 0.0086 | 0.0123 | 0.0179 | 0.0237 | 68% |
| Ag–S | 2.607 | 1 | 0.0038 | 0.0052 | 0.0084 | 0.0120 | 0.0175 | 0.0232 | 72% |
| Ag–S | 2.624 | 1 | 0.0040 | 0.0067 | 0.0115 | 0.0166 | 0.0245 | 0.0324 | 65% |
| Ag–S | 2.626 | 1 | 0.0038 | 0.0063 | 0.0107 | 0.0154 | 0.0227 | 0.0300 | 55% |
| Ag–S | 2.632 | 1 | 0.0041 | 0.0062 | 0.0102 | 0.0147 | 0.0216 | 0.0286 | 69% |
| Ag–S | 2.666 | 1 | 0.0046 | 0.0081 | 0.0141 | 0.0205 | 0.0302 | 0.0401 | 70% |
| Ag–S | 2.676 | 1 | 0.0048 | 0.0102 | 0.0185 | 0.0271 | 0.0402 | 0.0534 | 53% |
| Ag–S | 2.688 | 1 | 0.0069 | 0.0176 | 0.0330 | 0.0488 | 0.0728 | 0.0968 | 37% |
| Ag–S | 2.755 | 1 | 0.0097 | 0.0321 | 0.0621 | 0.0925 | 0.1383 | 0.1842 | 61% |
| Ag–S | 2.794 | 1 | 0.0060 | 0.0138 | 0.0255 | 0.0376 | 0.0560 | 0.0744 | 39% |
| Ag–Se | 2.539 | 1 | 0.0019 | 0.0024 | 0.0036 | 0.0050 | 0.0073 | 0.0096 | 83% |
| Ag–Se | 2.545 | 1 | 0.0020 | 0.0024 | 0.0036 | 0.0050 | 0.0073 | 0.0096 | 86% |
| Ag–Se | 2.550 | 1 | 0.0020 | 0.0026 | 0.0040 | 0.0057 | 0.0083 | 0.0109 | 84% |
| Ag–Se | 2.559 | 1 | 0.0021 | 0.0027 | 0.0042 | 0.0059 | 0.0087 | 0.0114 | 85% |
| Ag–Se | 2.563 | 1 | 0.0021 | 0.0026 | 0.0041 | 0.0058 | 0.0085 | 0.0112 | 82% |
| Ag–Se | 2.593 | 1 | 0.0024 | 0.0036 | 0.0061 | 0.0087 | 0.0129 | 0.0171 | 79% |
| Ag–Se | 2.595 | 1 | 0.0024 | 0.0035 | 0.0059 | 0.0085 | 0.0126 | 0.0166 | 85% |
| Ag–Se | 2.599 | 1 | 0.0023 | 0.0032 | 0.0053 | 0.0076 | 0.0111 | 0.0147 | 80% |
| Ag–Se | 2.631 | 1 | 0.0027 | 0.0041 | 0.0071 | 0.0103 | 0.0151 | 0.0201 | 81% |
| Ag–Se | 2.643 | 1 | 0.0026 | 0.0039 | 0.0065 | 0.0095 | 0.0140 | 0.0185 | 77% |
| Ag–Se | 2.644 | 1 | 0.0026 | 0.0042 | 0.0071 | 0.0103 | 0.0152 | 0.0202 | 84% |
| Ag–Se | 2.666 | 1 | 0.0030 | 0.0051 | 0.0090 | 0.0132 | 0.0196 | 0.0260 | 69% |
| Ag–Se | 2.677 | 1 | 0.0028 | 0.0046 | 0.0080 | 0.0117 | 0.0173 | 0.0229 | 76% |
| Ag–Se | 2.688 | 1 | 0.0031 | 0.0056 | 0.0100 | 0.0146 | 0.0216 | 0.0287 | 63% |
| Ag–Se | 2.689 | 1 | 0.0031 | 0.0052 | 0.0092 | 0.0134 | 0.0199 | 0.0264 | 75% |
| Ag–Se | 2.701 | 1 | 0.0030 | 0.0051 | 0.0091 | 0.0133 | 0.0197 | 0.0261 | 64% |
| Ag–Se | 2.762 | 1 | 0.0048 | 0.0136 | 0.0259 | 0.0385 | 0.0575 | 0.0766 | 52% |
| Ag–Se | 2.788 | 1 | 0.0034 | 0.0065 | 0.0118 | 0.0174 | 0.0259 | 0.0344 | 55% |
| Ag–Se | 2.798 | 1 | 0.0038 | 0.0084 | 0.0157 | 0.0232 | 0.0345 | 0.0459 | 49% |
| Ag–Se | 2.881 | 1 | 0.0047 | 0.0110 | 0.0209 | 0.0309 | 0.0462 | 0.0614 | 43% |
| Ag–Se | 2.952 | 1 | 0.0062 | 0.0183 | 0.0354 | 0.0528 | 0.0789 | 0.1051 | 23% |
| Ag–Ag | 2.753 | 1 | 0.0024 | 0.0037 | 0.0063 | 0.0092 | 0.0136 | 0.0180 | 74% |
| Ag–Ag | 2.837 | 1 | 0.0031 | 0.0059 | 0.0108 | 0.0159 | 0.0236 | 0.0314 | 74% |
| Ag–Ag | 2.854 | 1 | 0.0035 | 0.0076 | 0.0142 | 0.0210 | 0.0313 | 0.0416 | 72% |
| Ag–Ag | 2.907 | 1 | 0.0036 | 0.0069 | 0.0127 | 0.0187 | 0.0279 | 0.0371 | 59% |
| Ag–Ag | 2.953 | 1 | 0.0045 | 0.0104 | 0.0197 | 0.0293 | 0.0437 | 0.0581 | 72% |
| Ag–Ag | 2.978 | 1 | 0.0043 | 0.0099 | 0.0187 | 0.0278 | 0.0415 | 0.0552 | 49% |
| Ag–Ag | 3.019 | 1 | 0.0047 | 0.0109 | 0.0208 | 0.0308 | 0.0461 | 0.0613 | 60% |
| Ag–Ag | 3.024 | 1 | 0.0086 | 0.0292 | 0.0574 | 0.0857 | 0.1284 | 0.1711 | 87% |
| Ag–Ag | 3.025 | 1 | 0.0048 | 0.0112 | 0.0212 | 0.0315 | 0.0471 | 0.0627 | 67% |
| Ag–Ag | 3.154 | 1 | 0.0070 | 0.0222 | 0.0434 | 0.0647 | 0.0969 | 0.1291 | 21% |
| Ag–Ag | 3.203 | 1 | 0.0075 | 0.0240 | 0.0469 | 0.0701 | 0.1049 | 0.1398 | 1% |
| Ag–Ag | 3.287 | 1 | 0.0091 | 0.0308 | 0.0606 | 0.0905 | 0.1356 | 0.1807 | 9% |
| Ag–Ag | 3.425 | 1 | 0.0079 | 0.0258 | 0.0504 | 0.0753 | 0.1128 | 0.1503 | 19% |
| Ag–Ag | 3.464 | 1 | 0.0064 | 0.0193 | 0.0375 | 0.0560 | 0.0837 | 0.1116 | 2% |
| Ag–Ag | 3.550 | 1 | 0.0103 | 0.0363 | 0.0716 | 0.1070 | 0.1604 | 0.2137 | 3% |

Where a shell is narrow, a measurement sees its thermal σ² and the static variance of its lengths added together. By kind, and split at any gap of over 0.2 Å, these are:

| Pair | Contacts in the primitive cell | Mean length (Å) | Static variance (Å²) | Thermal σ² at 20 K (Å²) | At 300 K | Range of lengths (Å) | Range of σ² at 300 K |
| --- | --- | --- | --- | --- | --- | --- | --- |
| B–S | 14 | 1.861 | 0.0036 | 0.0029 | 0.0032 | 1.780 to 1.937 | 0.0026 to 0.0039 |
| B–Se | 3 | 2.034 | 0.0010 | 0.0030 | 0.0037 | 1.994 to 2.070 | 0.0035 to 0.0040 |
| Ag–B from 2.45 Å | 1 | 2.453 | 0.0000 | 0.0055 | 0.0132 | 2.453 to 2.453 | 0.0132 to 0.0132 |
| Ag–B from 2.71 Å | 1 | 2.712 | 0.0000 | 0.0073 | 0.0280 | 2.712 to 2.712 | 0.0280 to 0.0280 |
| Al–S | 1 | 2.327 | 0.0000 | 0.0031 | 0.0047 | 2.327 to 2.327 | 0.0047 to 0.0047 |
| Al–Se | 3 | 2.393 | 0.0003 | 0.0025 | 0.0042 | 2.373 to 2.416 | 0.0039 to 0.0044 |
| Ag–S | 13 | 2.641 | 0.0052 | 0.0048 | 0.0254 | 2.537 to 2.794 | 0.0086 to 0.0925 |
| Ag–Se | 21 | 2.670 | 0.0121 | 0.0030 | 0.0148 | 2.539 to 2.952 | 0.0050 to 0.0528 |
| Ag–Ag | 15 | 3.096 | 0.0554 | 0.0058 | 0.0489 | 2.753 to 3.550 | 0.0092 to 0.1070 |

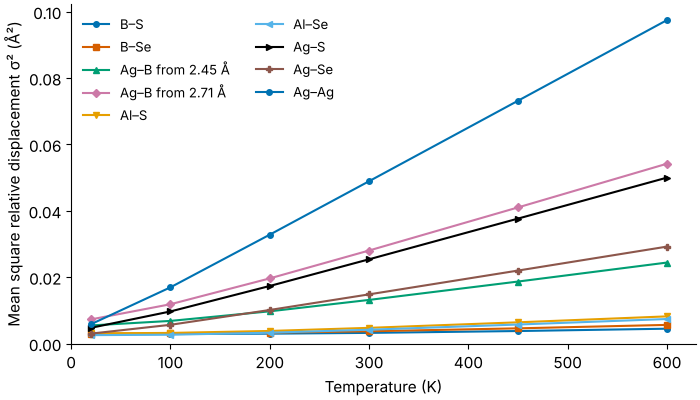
The mean σ² of each kind of near contact in ordering F1-1. A stiff bond has a small value that rises slowly.

### Pair distribution

Every pair within 13.5 Å adds a Gaussian of variance σ² at its distance. With ρᵢⱼ(r) the pairs of two elements per Å and per atom, each counted from both of its atoms, ρ the atoms per Å³ and w an element's weight, G(r) = Σ wᵢ·wⱼ·ρᵢⱼ(r)/(⟨w⟩²·r) − 4πr·ρ. Here ρ = 1/19.545. For X-rays w is taken as the atomic number, and for neutrons it is the natural element's scattering length in pymatgen's table. At 300 K, in 1/Å²:

| r (Å) | X-rays | neutrons |
| --- | --- | --- |
| 1.20 | −0.77 | −0.77 |
| 1.30 | −0.83 | −0.83 |
| 1.40 | −0.90 | −0.90 |
| 1.50 | −0.96 | −0.96 |
| 1.60 | −1.02 | −1.02 |
| 1.70 | −1.05 | −0.91 |
| 1.80 | −0.93 | 0.00 |
| 1.90 | −1.00 | −0.09 |
| 2.00 | −1.09 | −0.16 |
| 2.10 | −1.25 | −0.80 |
| 2.20 | −1.35 | −1.32 |
| 2.30 | −1.20 | −1.10 |
| 2.40 | −0.51 | −0.42 |
| 2.50 | 1.46 | 0.91 |
| 2.60 | 2.91 | 1.87 |
| 2.70 | 2.16 | 1.13 |
| 2.80 | 1.23 | 0.31 |
| 2.90 | 0.61 | −0.19 |
| 3.00 | 0.27 | −0.23 |
| 3.10 | 0.15 | −0.07 |
| 3.20 | 0.17 | −0.03 |
| 3.30 | 0.08 | −0.05 |
| 3.40 | −0.04 | 0.05 |
| 3.50 | −0.16 | 0.15 |
| 3.60 | −0.18 | 0.19 |
| 3.70 | −0.08 | 0.30 |
| 3.80 | 0.07 | 0.49 |
| 3.90 | 0.13 | 0.53 |
| 4.00 | 0.12 | 0.40 |
| 4.10 | 0.10 | 0.16 |
| 4.20 | 0.07 | −0.05 |
| 4.30 | 0.01 | −0.14 |
| 4.40 | −0.09 | −0.20 |
| 4.50 | −0.22 | −0.25 |
| 4.60 | −0.35 | −0.32 |
| 4.70 | −0.43 | −0.44 |
| 4.80 | −0.50 | −0.46 |
| 4.90 | −0.56 | −0.38 |
| 5.00 | −0.56 | −0.26 |
| 5.10 | −0.43 | −0.11 |
| 5.20 | −0.24 | 0.06 |
| 5.30 | −0.14 | 0.18 |
| 5.40 | −0.15 | 0.15 |
| 5.50 | −0.18 | −0.01 |
| 5.60 | −0.19 | −0.19 |
| 5.70 | −0.20 | −0.26 |
| 5.80 | −0.16 | −0.14 |
| 5.90 | −0.04 | 0.10 |
| 6.00 | 0.05 | 0.23 |
| 6.10 | 0.06 | 0.23 |
| 6.20 | 0.07 | 0.19 |
| 6.30 | 0.12 | 0.18 |
| 6.40 | 0.19 | 0.19 |
| 6.50 | 0.24 | 0.17 |
| 6.60 | 0.26 | 0.10 |
| 6.70 | 0.24 | 0.05 |
| 6.80 | 0.20 | 0.02 |
| 6.90 | 0.14 | −0.02 |
| 7.00 | 0.09 | −0.11 |
| 7.10 | 0.10 | −0.18 |
| 7.20 | 0.19 | −0.11 |
| 7.30 | 0.32 | 0.12 |
| 7.40 | 0.38 | 0.33 |
| 7.50 | 0.29 | 0.34 |
| 7.60 | 0.06 | 0.15 |
| 7.70 | −0.17 | −0.04 |
| 7.80 | −0.29 | −0.15 |
| 7.90 | −0.33 | −0.21 |
| 8.00 | −0.28 | −0.23 |

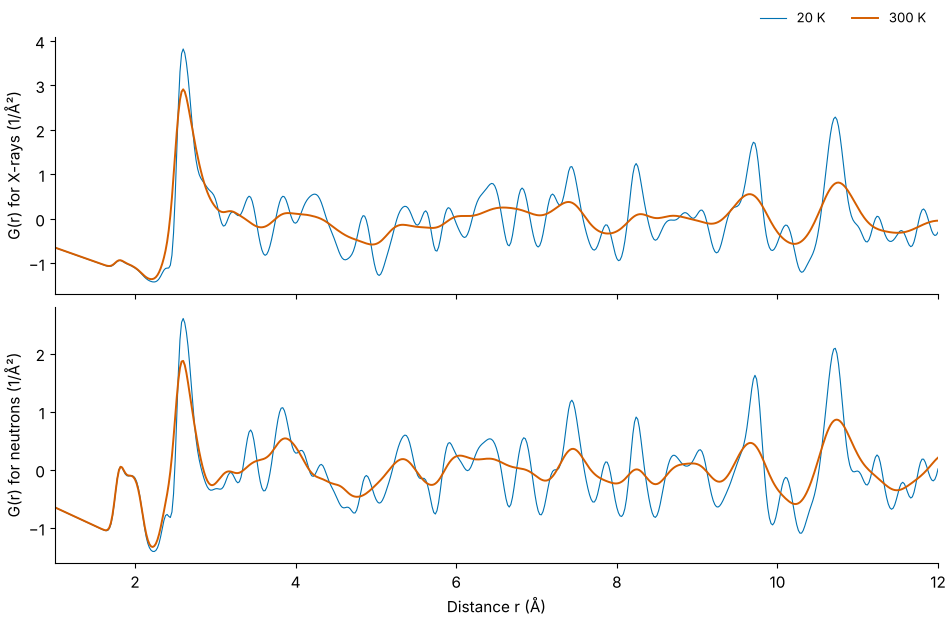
The reduced pair distribution function of ordering F1-1 at 20 and 300 K, weighted for X-rays and for neutrons. The peaks' widths come from harmonic vibration alone, with no instrument's blur.

### Kinetic energies and isotopes

An atom's kinetic energy K is half of its share of every mode's energy, and its mean force constant is its mass times its mean square angular frequency. K exceeds the classical 3kT/2 by an amount that, when hot, goes as the force constant over the mass, so among one element's sites the stiffest draws the heavy isotopes most. Modes too soft to count elsewhere are given their classical energy here. For a nominal isotope one unit heavier than the element's mean mass m, whether or not it has one, ln β = (K/kT − 3/2)/(m + 1), to first order in the mass. For the first site below at 300 K that is (65.130/25.852 − 1.5)/(10.81 + 1) = 86.31×10⁻³. Between two phases at equilibrium the difference of their 1000 ln β is the vibrational part of the fractionation, per thousand. In the heaviest elements the nucleus's size matters more.

| Element | Atoms | Nearest neighbour (Å) | K at 20 K (meV) | K at 300 K | K at 600 K | Force constant (N/m) | 1000 ln β at 300 K | At 600 K |
| --- | --- | --- | --- | --- | --- | --- | --- | --- |
| B | 1 | 1.904 | 57.847 | 65.130 | 92.277 | 263 | 86.31 | 24.11 |
| B | 1 | 1.793 | 61.000 | 69.469 | 95.553 | 330 | 100.52 | 29.47 |
| B | 1 | 1.783 | 59.536 | 68.363 | 94.861 | 317 | 96.90 | 28.34 |
| B | 1 | 1.780 | 56.630 | 65.511 | 92.881 | 278 | 87.56 | 25.10 |
| B | 1 | 1.919 | 56.361 | 63.972 | 91.569 | 250 | 82.52 | 22.95 |
| Al | 1 | 2.327 | 27.984 | 45.974 | 81.283 | 161 | 9.95 | 2.58 |
| S | 1 | 1.840 | 28.820 | 47.140 | 82.031 | 234 | 9.78 | 2.62 |
| S | 1 | 1.832 | 27.807 | 47.129 | 82.084 | 238 | 9.77 | 2.65 |
| S | 1 | 1.793 | 24.143 | 45.613 | 81.252 | 194 | 8.00 | 2.16 |
| S | 1 | 1.780 | 23.050 | 44.899 | 80.883 | 175 | 7.16 | 1.95 |
| S | 1 | 1.801 | 27.652 | 46.968 | 81.994 | 233 | 9.58 | 2.60 |
| S | 1 | 1.783 | 28.503 | 47.357 | 82.220 | 246 | 10.04 | 2.73 |
| S | 1 | 1.822 | 28.704 | 47.212 | 82.088 | 237 | 9.87 | 2.65 |
| S | 1 | 1.904 | 28.288 | 46.720 | 81.769 | 219 | 9.29 | 2.46 |
| Se | 1 | 2.373 | 14.103 | 40.888 | 78.628 | 135 | 1.02 | 0.26 |
| Se | 1 | 2.038 | 15.586 | 41.367 | 78.885 | 168 | 1.25 | 0.32 |
| Se | 1 | 2.391 | 13.258 | 40.631 | 78.496 | 118 | 0.90 | 0.23 |
| Se | 1 | 1.994 | 13.765 | 40.968 | 78.687 | 143 | 1.06 | 0.27 |
| Se | 1 | 2.416 | 13.118 | 40.512 | 78.434 | 110 | 0.84 | 0.21 |
| Se | 1 | 2.070 | 15.411 | 41.225 | 78.807 | 158 | 1.18 | 0.30 |
| Ag | 1 | 2.559 | 7.907 | 39.472 | 77.906 | 60 | 0.25 | 0.06 |
| Ag | 1 | 2.537 | 7.048 | 39.320 | 77.829 | 47 | 0.19 | 0.05 |
| Ag | 1 | 2.539 | 7.693 | 39.463 | 77.901 | 59 | 0.24 | 0.06 |
| Ag | 1 | 2.550 | 7.973 | 39.537 | 77.939 | 66 | 0.27 | 0.07 |
| Ag | 1 | 2.599 | 6.910 | 39.306 | 77.822 | 46 | 0.19 | 0.05 |
| Ag | 1 | 2.631 | 6.546 | 39.248 | 77.793 | 41 | 0.17 | 0.04 |
| Ag | 1 | 2.563 | 8.844 | 39.621 | 77.981 | 73 | 0.30 | 0.08 |
| Ag | 1 | 2.593 | 6.415 | 39.294 | 77.816 | 45 | 0.18 | 0.05 |
| Ag | 1 | 2.677 | 7.170 | 39.319 | 77.828 | 47 | 0.19 | 0.05 |
| Ag | 1 | 2.453 | 7.380 | 39.417 | 77.878 | 55 | 0.23 | 0.06 |

## Ordering F1-5

The phonons are the learned potential's, from a supercell of 1950 atoms and a mesh of 10×8×6 wave vectors. Distances are those of its static structure, with no thermal expansion.

### Near contacts

Each row is a set of contacts that symmetry makes equal, in the first shell of its two elements. Two elements are listed if their shortest distance is within 1.25 times the larger of their nearest-neighbour distances. A shell ends at the widest gap in their distances that begins within 1.35 times the shortest. σ² is in Å². The last column is the share of the two atoms' separate motion at 300 K that their moving together removes.

| Pair | Length (Å) | In the primitive cell | σ² at 20 K | σ² at 100 K | σ² at 200 K | σ² at 300 K | σ² at 450 K | σ² at 600 K | Correlation |
| --- | --- | --- | --- | --- | --- | --- | --- | --- | --- |
| B–S | 1.780 | 1 | 0.0024 | 0.0024 | 0.0024 | 0.0026 | 0.0029 | 0.0033 | 86% |
| B–S | 1.793 | 1 | 0.0025 | 0.0025 | 0.0025 | 0.0026 | 0.0030 | 0.0034 | 86% |
| B–S | 1.804 | 1 | 0.0025 | 0.0025 | 0.0026 | 0.0027 | 0.0031 | 0.0035 | 88% |
| B–S | 1.823 | 1 | 0.0026 | 0.0026 | 0.0027 | 0.0029 | 0.0033 | 0.0038 | 83% |
| B–S | 1.830 | 1 | 0.0026 | 0.0026 | 0.0027 | 0.0028 | 0.0033 | 0.0038 | 86% |
| B–S | 1.831 | 1 | 0.0028 | 0.0028 | 0.0029 | 0.0031 | 0.0036 | 0.0042 | 91% |
| B–S | 1.839 | 1 | 0.0027 | 0.0028 | 0.0028 | 0.0030 | 0.0035 | 0.0041 | 79% |
| B–S | 1.852 | 1 | 0.0028 | 0.0028 | 0.0029 | 0.0031 | 0.0036 | 0.0043 | 89% |
| B–S | 1.906 | 1 | 0.0031 | 0.0031 | 0.0032 | 0.0035 | 0.0042 | 0.0050 | 80% |
| B–S | 1.920 | 1 | 0.0032 | 0.0032 | 0.0034 | 0.0037 | 0.0044 | 0.0053 | 81% |
| B–S | 1.929 | 1 | 0.0033 | 0.0033 | 0.0034 | 0.0038 | 0.0046 | 0.0055 | 76% |
| B–S | 1.930 | 1 | 0.0032 | 0.0032 | 0.0034 | 0.0037 | 0.0044 | 0.0053 | 74% |
| B–S | 1.937 | 1 | 0.0033 | 0.0034 | 0.0035 | 0.0039 | 0.0047 | 0.0057 | 79% |
| B–S | 1.938 | 1 | 0.0033 | 0.0034 | 0.0036 | 0.0039 | 0.0048 | 0.0058 | 81% |
| B–Se | 1.935 | 1 | 0.0025 | 0.0025 | 0.0026 | 0.0028 | 0.0034 | 0.0040 | 87% |
| B–Se | 2.044 | 1 | 0.0030 | 0.0030 | 0.0033 | 0.0037 | 0.0045 | 0.0056 | 84% |
| B–Se | 2.067 | 1 | 0.0032 | 0.0032 | 0.0034 | 0.0039 | 0.0049 | 0.0060 | 83% |
| Ag–B | 2.476 | 1 | 0.0057 | 0.0073 | 0.0106 | 0.0145 | 0.0207 | 0.0270 | 47% |
| Ag–B | 2.730 | 1 | 0.0074 | 0.0123 | 0.0206 | 0.0294 | 0.0431 | 0.0570 | 26% |
| Al–S | 2.328 | 1 | 0.0031 | 0.0032 | 0.0038 | 0.0047 | 0.0064 | 0.0082 | 77% |
| Al–Se | 2.370 | 1 | 0.0024 | 0.0025 | 0.0030 | 0.0037 | 0.0051 | 0.0066 | 85% |
| Al–Se | 2.396 | 1 | 0.0026 | 0.0027 | 0.0033 | 0.0043 | 0.0059 | 0.0076 | 82% |
| Al–Se | 2.417 | 1 | 0.0026 | 0.0028 | 0.0034 | 0.0044 | 0.0060 | 0.0078 | 82% |
| Ag–S | 2.554 | 1 | 0.0035 | 0.0051 | 0.0082 | 0.0117 | 0.0171 | 0.0226 | 71% |
| Ag–S | 2.592 | 1 | 0.0040 | 0.0061 | 0.0102 | 0.0146 | 0.0215 | 0.0285 | 66% |
| Ag–S | 2.597 | 1 | 0.0037 | 0.0050 | 0.0079 | 0.0112 | 0.0163 | 0.0216 | 72% |
| Ag–S | 2.602 | 1 | 0.0036 | 0.0051 | 0.0083 | 0.0118 | 0.0173 | 0.0229 | 67% |
| Ag–S | 2.605 | 1 | 0.0039 | 0.0073 | 0.0128 | 0.0185 | 0.0274 | 0.0363 | 50% |
| Ag–S | 2.611 | 1 | 0.0039 | 0.0062 | 0.0104 | 0.0150 | 0.0220 | 0.0291 | 67% |
| Ag–S | 2.619 | 1 | 0.0041 | 0.0062 | 0.0103 | 0.0149 | 0.0219 | 0.0289 | 71% |
| Ag–S | 2.627 | 1 | 0.0038 | 0.0063 | 0.0107 | 0.0154 | 0.0227 | 0.0300 | 51% |
| Ag–S | 2.627 | 1 | 0.0038 | 0.0060 | 0.0099 | 0.0143 | 0.0210 | 0.0278 | 61% |
| Ag–S | 2.635 | 1 | 0.0044 | 0.0076 | 0.0131 | 0.0191 | 0.0281 | 0.0373 | 73% |
| Ag–S | 2.646 | 1 | 0.0042 | 0.0063 | 0.0105 | 0.0152 | 0.0223 | 0.0295 | 63% |
| Ag–S | 2.690 | 1 | 0.0044 | 0.0077 | 0.0134 | 0.0195 | 0.0288 | 0.0382 | 53% |
| Ag–S | 2.811 | 1 | 0.0063 | 0.0144 | 0.0267 | 0.0394 | 0.0586 | 0.0780 | 35% |
| Ag–Se | 2.531 | 1 | 0.0020 | 0.0025 | 0.0038 | 0.0053 | 0.0078 | 0.0102 | 85% |
| Ag–Se | 2.547 | 1 | 0.0020 | 0.0024 | 0.0038 | 0.0053 | 0.0077 | 0.0101 | 80% |
| Ag–Se | 2.551 | 1 | 0.0020 | 0.0024 | 0.0036 | 0.0050 | 0.0073 | 0.0097 | 82% |
| Ag–Se | 2.557 | 1 | 0.0021 | 0.0026 | 0.0040 | 0.0056 | 0.0082 | 0.0108 | 83% |
| Ag–Se | 2.557 | 1 | 0.0021 | 0.0026 | 0.0040 | 0.0057 | 0.0083 | 0.0110 | 81% |
| Ag–Se | 2.594 | 1 | 0.0023 | 0.0032 | 0.0053 | 0.0075 | 0.0110 | 0.0146 | 79% |
| Ag–Se | 2.598 | 1 | 0.0024 | 0.0035 | 0.0059 | 0.0085 | 0.0124 | 0.0165 | 79% |
| Ag–Se | 2.600 | 1 | 0.0023 | 0.0031 | 0.0051 | 0.0072 | 0.0106 | 0.0141 | 85% |
| Ag–Se | 2.606 | 1 | 0.0024 | 0.0037 | 0.0062 | 0.0089 | 0.0131 | 0.0174 | 76% |
| Ag–Se | 2.615 | 1 | 0.0024 | 0.0034 | 0.0056 | 0.0081 | 0.0119 | 0.0158 | 77% |
| Ag–Se | 2.631 | 1 | 0.0025 | 0.0037 | 0.0063 | 0.0091 | 0.0133 | 0.0177 | 78% |
| Ag–Se | 2.635 | 1 | 0.0025 | 0.0035 | 0.0058 | 0.0083 | 0.0122 | 0.0162 | 83% |
| Ag–Se | 2.659 | 1 | 0.0028 | 0.0042 | 0.0072 | 0.0105 | 0.0155 | 0.0206 | 79% |
| Ag–Se | 2.723 | 1 | 0.0032 | 0.0055 | 0.0097 | 0.0142 | 0.0211 | 0.0280 | 65% |
| Ag–Se | 2.751 | 1 | 0.0035 | 0.0064 | 0.0116 | 0.0171 | 0.0254 | 0.0338 | 59% |
| Ag–Se | 2.756 | 1 | 0.0035 | 0.0072 | 0.0131 | 0.0193 | 0.0288 | 0.0382 | 55% |
| Ag–Se | 2.797 | 1 | 0.0037 | 0.0078 | 0.0144 | 0.0213 | 0.0317 | 0.0422 | 48% |
| Ag–Se | 2.809 | 1 | 0.0035 | 0.0067 | 0.0122 | 0.0179 | 0.0266 | 0.0353 | 52% |
| Ag–Se | 2.858 | 1 | 0.0050 | 0.0126 | 0.0240 | 0.0356 | 0.0532 | 0.0708 | 49% |
| Ag–Se | 2.930 | 1 | 0.0052 | 0.0133 | 0.0255 | 0.0378 | 0.0565 | 0.0752 | 35% |
| Ag–Se | 3.000 | 1 | 0.0076 | 0.0231 | 0.0448 | 0.0669 | 0.1001 | 0.1333 | 27% |
| Ag–Ag | 2.756 | 1 | 0.0025 | 0.0037 | 0.0064 | 0.0093 | 0.0138 | 0.0183 | 74% |
| Ag–Ag | 2.859 | 1 | 0.0034 | 0.0067 | 0.0123 | 0.0181 | 0.0270 | 0.0359 | 72% |
| Ag–Ag | 2.896 | 1 | 0.0038 | 0.0082 | 0.0154 | 0.0228 | 0.0340 | 0.0452 | 62% |
| Ag–Ag | 2.917 | 1 | 0.0036 | 0.0068 | 0.0124 | 0.0183 | 0.0273 | 0.0363 | 56% |
| Ag–Ag | 2.996 | 1 | 0.0045 | 0.0099 | 0.0187 | 0.0278 | 0.0415 | 0.0552 | 57% |
| Ag–Ag | 3.020 | 1 | 0.0053 | 0.0131 | 0.0251 | 0.0374 | 0.0559 | 0.0744 | 69% |
| Ag–Ag | 3.039 | 1 | 0.0050 | 0.0124 | 0.0238 | 0.0354 | 0.0529 | 0.0704 | 40% |
| Ag–Ag | 3.059 | 1 | 0.0057 | 0.0164 | 0.0317 | 0.0472 | 0.0706 | 0.0941 | 25% |
| Ag–Ag | 3.066 | 1 | 0.0050 | 0.0121 | 0.0232 | 0.0344 | 0.0515 | 0.0685 | 49% |
| Ag–Ag | 3.102 | 1 | 0.0074 | 0.0227 | 0.0444 | 0.0663 | 0.0992 | 0.1321 | 42% |
| Ag–Ag | 3.155 | 1 | 0.0059 | 0.0164 | 0.0317 | 0.0472 | 0.0706 | 0.0941 | 18% |
| Ag–Ag | 3.277 | 1 | 0.0078 | 0.0252 | 0.0492 | 0.0735 | 0.1100 | 0.1466 | 23% |
| Ag–Ag | 3.302 | 1 | 0.0078 | 0.0241 | 0.0470 | 0.0703 | 0.1052 | 0.1401 | 13% |

Where a shell is narrow, a measurement sees its thermal σ² and the static variance of its lengths added together. By kind, and split at any gap of over 0.2 Å, these are:

| Pair | Contacts in the primitive cell | Mean length (Å) | Static variance (Å²) | Thermal σ² at 20 K (Å²) | At 300 K | Range of lengths (Å) | Range of σ² at 300 K |
| --- | --- | --- | --- | --- | --- | --- | --- |
| B–S | 14 | 1.865 | 0.0032 | 0.0029 | 0.0032 | 1.780 to 1.938 | 0.0026 to 0.0039 |
| B–Se | 3 | 2.015 | 0.0033 | 0.0029 | 0.0035 | 1.935 to 2.067 | 0.0028 to 0.0039 |
| Ag–B from 2.48 Å | 1 | 2.476 | 0.0000 | 0.0057 | 0.0145 | 2.476 to 2.476 | 0.0145 to 0.0145 |
| Ag–B from 2.73 Å | 1 | 2.730 | 0.0000 | 0.0074 | 0.0294 | 2.730 to 2.730 | 0.0294 to 0.0294 |
| Al–S | 1 | 2.328 | 0.0000 | 0.0031 | 0.0047 | 2.328 to 2.328 | 0.0047 to 0.0047 |
| Al–Se | 3 | 2.394 | 0.0004 | 0.0025 | 0.0041 | 2.370 to 2.417 | 0.0037 to 0.0044 |
| Ag–S | 13 | 2.632 | 0.0036 | 0.0041 | 0.0170 | 2.554 to 2.811 | 0.0112 to 0.0394 |
| Ag–Se | 21 | 2.681 | 0.0172 | 0.0031 | 0.0155 | 2.531 to 3.000 | 0.0050 to 0.0669 |
| Ag–Ag | 13 | 3.034 | 0.0226 | 0.0052 | 0.0391 | 2.756 to 3.302 | 0.0093 to 0.0735 |

### Pair distribution

Every pair within 13.5 Å adds a Gaussian of variance σ² at its distance. With ρᵢⱼ(r) the pairs of two elements per Å and per atom, each counted from both of its atoms, ρ the atoms per Å³ and w an element's weight, G(r) = Σ wᵢ·wⱼ·ρᵢⱼ(r)/(⟨w⟩²·r) − 4πr·ρ. Here ρ = 1/19.541. For X-rays w is taken as the atomic number, and for neutrons it is the natural element's scattering length in pymatgen's table. At 300 K, in 1/Å²:

| r (Å) | X-rays | neutrons |
| --- | --- | --- |
| 1.20 | −0.77 | −0.77 |
| 1.30 | −0.84 | −0.84 |
| 1.40 | −0.90 | −0.90 |
| 1.50 | −0.96 | −0.96 |
| 1.60 | −1.03 | −1.03 |
| 1.70 | −1.07 | −0.95 |
| 1.80 | −0.94 | −0.02 |
| 1.90 | −0.97 | 0.17 |
| 2.00 | −1.13 | −0.33 |
| 2.10 | −1.28 | −0.87 |
| 2.20 | −1.39 | −1.34 |
| 2.30 | −1.25 | −1.15 |
| 2.40 | −0.60 | −0.49 |
| 2.50 | 1.43 | 0.89 |
| 2.60 | 2.91 | 1.89 |
| 2.70 | 1.92 | 0.98 |
| 2.80 | 1.02 | 0.18 |
| 2.90 | 0.59 | −0.19 |
| 3.00 | 0.36 | −0.19 |
| 3.10 | 0.28 | −0.02 |
| 3.20 | 0.30 | 0.04 |
| 3.30 | 0.04 | −0.09 |
| 3.40 | −0.18 | −0.03 |
| 3.50 | −0.26 | 0.14 |
| 3.60 | −0.27 | 0.21 |
| 3.70 | −0.15 | 0.32 |
| 3.80 | 0.09 | 0.54 |
| 3.90 | 0.24 | 0.61 |
| 4.00 | 0.27 | 0.47 |
| 4.10 | 0.24 | 0.23 |
| 4.20 | 0.15 | −0.03 |
| 4.30 | 0.05 | −0.17 |
| 4.40 | −0.06 | −0.18 |
| 4.50 | −0.19 | −0.22 |
| 4.60 | −0.36 | −0.41 |
| 4.70 | −0.47 | −0.57 |
| 4.80 | −0.50 | −0.52 |
| 4.90 | −0.54 | −0.42 |
| 5.00 | −0.57 | −0.33 |
| 5.10 | −0.47 | −0.19 |
| 5.20 | −0.26 | 0.05 |
| 5.30 | −0.10 | 0.30 |
| 5.40 | −0.05 | 0.35 |
| 5.50 | −0.11 | 0.10 |
| 5.60 | −0.21 | −0.18 |
| 5.70 | −0.26 | −0.29 |
| 5.80 | −0.21 | −0.17 |
| 5.90 | −0.07 | 0.06 |
| 6.00 | 0.05 | 0.17 |
| 6.10 | 0.09 | 0.14 |
| 6.20 | 0.08 | 0.08 |
| 6.30 | 0.07 | 0.07 |
| 6.40 | 0.08 | 0.08 |
| 6.50 | 0.07 | 0.03 |
| 6.60 | 0.06 | −0.03 |
| 6.70 | 0.11 | −0.03 |
| 6.80 | 0.17 | 0.02 |
| 6.90 | 0.20 | 0.05 |
| 7.00 | 0.19 | 0.00 |
| 7.10 | 0.20 | −0.07 |
| 7.20 | 0.25 | −0.03 |
| 7.30 | 0.33 | 0.17 |
| 7.40 | 0.40 | 0.41 |
| 7.50 | 0.35 | 0.46 |
| 7.60 | 0.13 | 0.29 |
| 7.70 | −0.12 | 0.06 |
| 7.80 | −0.28 | −0.09 |
| 7.90 | −0.33 | −0.17 |
| 8.00 | −0.27 | −0.22 |

### Kinetic energies and isotopes

An atom's kinetic energy K is half of its share of every mode's energy, and its mean force constant is its mass times its mean square angular frequency. K exceeds the classical 3kT/2 by an amount that, when hot, goes as the force constant over the mass, so among one element's sites the stiffest draws the heavy isotopes most. Modes too soft to count elsewhere are given their classical energy here. For a nominal isotope one unit heavier than the element's mean mass m, whether or not it has one, ln β = (K/kT − 3/2)/(m + 1), to first order in the mass. For the first site below at 300 K that is (64.931/25.852 − 1.5)/(10.81 + 1) = 85.66×10⁻³. Between two phases at equilibrium the difference of their 1000 ln β is the vibrational part of the fractionation, per thousand. In the heaviest elements the nucleus's size matters more.

| Element | Atoms | Nearest neighbour (Å) | K at 20 K (meV) | K at 300 K | K at 600 K | Force constant (N/m) | 1000 ln β at 300 K | At 600 K |
| --- | --- | --- | --- | --- | --- | --- | --- | --- |
| B | 1 | 1.906 | 57.591 | 64.931 | 92.154 | 261 | 85.66 | 23.91 |
| B | 1 | 1.793 | 60.784 | 69.300 | 95.442 | 328 | 99.97 | 29.29 |
| B | 1 | 1.780 | 59.856 | 68.581 | 94.997 | 320 | 97.62 | 28.56 |
| B | 1 | 1.831 | 56.405 | 65.276 | 92.682 | 274 | 86.79 | 24.77 |
| B | 1 | 1.920 | 56.428 | 64.027 | 91.601 | 251 | 82.70 | 23.00 |
| Al | 1 | 2.328 | 27.994 | 45.974 | 81.283 | 161 | 9.95 | 2.58 |
| S | 1 | 1.839 | 28.638 | 47.078 | 81.998 | 232 | 9.71 | 2.60 |
| S | 1 | 1.831 | 23.521 | 44.644 | 80.671 | 162 | 6.86 | 1.82 |
| S | 1 | 1.830 | 27.858 | 47.178 | 82.110 | 239 | 9.83 | 2.66 |
| S | 1 | 1.793 | 24.260 | 45.631 | 81.261 | 195 | 8.02 | 2.17 |
| S | 1 | 1.804 | 27.733 | 46.980 | 81.996 | 233 | 9.60 | 2.60 |
| S | 1 | 1.780 | 28.353 | 47.342 | 82.218 | 246 | 10.02 | 2.73 |
| S | 1 | 1.823 | 28.588 | 47.157 | 82.057 | 235 | 9.80 | 2.63 |
| S | 1 | 1.906 | 27.873 | 46.536 | 81.671 | 214 | 9.08 | 2.41 |
| Se | 1 | 2.370 | 14.124 | 40.900 | 78.634 | 136 | 1.03 | 0.26 |
| Se | 1 | 2.044 | 15.600 | 41.365 | 78.884 | 168 | 1.25 | 0.32 |
| Se | 1 | 2.396 | 13.238 | 40.611 | 78.486 | 117 | 0.89 | 0.22 |
| Se | 1 | 2.417 | 13.132 | 40.522 | 78.439 | 111 | 0.84 | 0.21 |
| Se | 1 | 1.935 | 13.828 | 41.124 | 78.785 | 157 | 1.13 | 0.30 |
| Se | 1 | 2.067 | 15.466 | 41.252 | 78.822 | 160 | 1.20 | 0.31 |
| Ag | 1 | 2.557 | 7.592 | 39.430 | 77.884 | 56 | 0.23 | 0.06 |
| Ag | 1 | 2.600 | 7.379 | 39.371 | 77.854 | 51 | 0.21 | 0.05 |
| Ag | 1 | 2.547 | 6.969 | 39.362 | 77.850 | 50 | 0.21 | 0.05 |
| Ag | 1 | 2.531 | 8.147 | 39.589 | 77.965 | 70 | 0.29 | 0.07 |
| Ag | 1 | 2.597 | 6.939 | 39.320 | 77.829 | 47 | 0.19 | 0.05 |
| Ag | 1 | 2.635 | 6.681 | 39.259 | 77.798 | 41 | 0.17 | 0.04 |
| Ag | 1 | 2.554 | 8.677 | 39.603 | 77.972 | 71 | 0.29 | 0.07 |
| Ag | 1 | 2.594 | 6.546 | 39.295 | 77.817 | 45 | 0.18 | 0.05 |
| Ag | 1 | 2.627 | 6.719 | 39.244 | 77.790 | 40 | 0.17 | 0.04 |
| Ag | 1 | 2.476 | 7.553 | 39.424 | 77.882 | 56 | 0.23 | 0.06 |

## Limits

As a test, six supercells were drawn from the harmonic phonons' own distribution of displacements, with zero-point motion. This is the rms force that the harmonic constants miss in them, as a share of the whole, at the first of 100, 300 and 600 K where it passes 40%. The test's supercell is smaller than the phonons', and has harmonic constants of its own. A large share need not shift an element's mean frequency much.

| T (K) | All atoms of ordering F1-1 | B | Al | S | Se | Ag |
| --- | --- | --- | --- | --- | --- | --- |
| 300 | 33% | 22% | 23% | 31% | 31% | 56% |
| 600 | 54% | 28% | 32% | 45% | 46% | 80% |

| T (K) | All atoms of ordering F1-5 | B | Al | S | Se | Ag |
| --- | --- | --- | --- | --- | --- | --- |
| 300 | 30% | 22% | 25% | 28% | 31% | 50% |
| 600 | 46% | 27% | 35% | 35% | 54% | 71% |

The motion is harmonic, so the peaks are symmetric. These values have no error bar of their own. With the force constants interpolated between the supercell's own wave vectors, ordering F1-1 has imaginary modes down to 0.03i THz, which are left out of any sum that meets them. They may be artefacts of that interpolation. In ordering F1-1 54% of the rms force at 600 K isn't harmonic, so its values at that temperature and above are rough. For Ag in ordering F1-1 56% of the rms force isn't harmonic at 300 K, so that element's motion is rough from there. In ordering F1-5 46% of the rms force at 600 K isn't harmonic, so its values at that temperature and above are rough. For Ag in ordering F1-5 50% of the rms force isn't harmonic at 300 K, so that element's motion is rough from there. No separate long-range electric term is added to the phonons, so the splitting of longitudinal from transverse optical modes is missing at Γ and rough near it. The Ag–Se shell has no clear end, as the next distance after 2.952 Å is 3.158 Å. The Ag–Ag shell has no clear end, as the next distance after 3.550 Å is 3.742 Å. Neutrons are strongly absorbed by natural B, and that absorption is left out.
